# Thermoelectric transport: Cs5K5Rb6Tl5Au6Cl18F9, polymorph S9

The bands are VASP's, in r²SCAN, with a Hubbard U where the polymorph has one.

The nominal charges in Cs5K5Rb6Tl5Au6Cl18F9 are Cs +1, K +1, Rb +1, Tl +1, Au +1, Cl -1 and F -1.

## Thermoelectric transport in Cs5K5Rb6Tl5Au6Cl18F9 (S9)

The values are those of state S9, which stands for the polymorph. The bands, and any rates of scattering, are those of the calculation of the carriers.

### From the bands alone

The Seebeck coefficient S is the mean entropy that a carrier takes with it, over its charge. It depends on how the time between collisions changes with energy, and not on its size, so with few carriers, all of one kind, the bands nearly settle it. Rigid bands are filled to each doping. Two simple models show how much it hangs on the scattering: one time for all carriers, and a rate in proportion to the density of states, as sound waves give. σ/τ is the conductivity for each second of that one time. A mean S is tr(σS)/tr σ, in which each direction counts by its conductivity, so off-diagonal terms can put it outside the three entries shown. The second model's rate can turn the sign of S, which is that model's doing and no prediction. Where heat excites about as many carriers as the doping gives, electrons and holes cancel in S, which then hangs on the gap and on the ratio of their times.

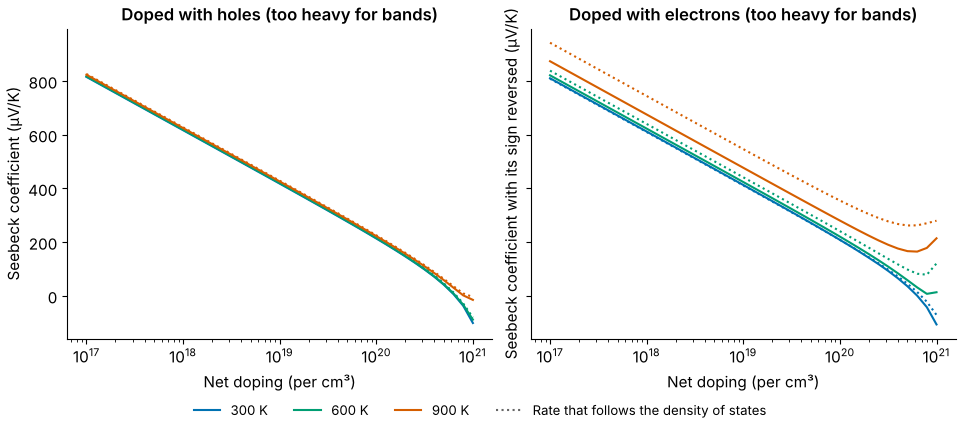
The Seebeck coefficient of Cs5K5Rb6Tl5Au6Cl18F9 (S9) from its bands alone, for grains side by side. Solid lines give every carrier the same time between collisions, and dotted ones a rate of scattering in proportion to the density of states. Where the carriers are too heavy for bands, the values are only formal.

With holes, which are too heavy for band transport, so that these are formal values, BoltzTraP2's sums give the following, with S in μV/K:

| T (K) | Net doping per cm³ | Fermi level into the band (eV) | S xx | S yy | S zz | Mean S | Mean S in the second model | σ/τ (S/(m s)) |
| --- | --- | --- | --- | --- | --- | --- | --- | --- |
| 300 | 10¹⁷ | −0.218 | +813 | +816 | +784 | +816 | +819 | 2.91×10¹⁴ |
| 300 | 3×10¹⁷ | −0.190 | +719 | +721 | +689 | +721 | +725 | 8.74×10¹⁴ |
| 300 | 10¹⁸ | −0.159 | +615 | +617 | +585 | +617 | +621 | 2.91×10¹⁵ |
| 300 | 3×10¹⁸ | −0.130 | +520 | +522 | +490 | +522 | +526 | 8.73×10¹⁵ |
| 300 | 10¹⁹ | −0.099 | +416 | +418 | +386 | +418 | +422 | 2.90×10¹⁶ |
| 300 | 3×10¹⁹ | −0.070 | +321 | +322 | +290 | +322 | +326 | 8.59×10¹⁶ |
| 300 | 10²⁰ | −0.036 | +214 | +214 | +182 | +214 | +217 | 2.74×10¹⁷ |
| 300 | 3×10²⁰ | −0.001 | +111 | +104 | +74 | +104 | +108 | 7.05×10¹⁷ |
| 300 | 10²¹ | +0.071 | −74 | −102 | −115 | −101 | −94 | 7.19×10¹⁷ |
| 600 | 10¹⁷ | −0.459 | +826 | +817 | +836 | +817 | +820 | 1.63×10¹⁴ |
| 600 | 3×10¹⁷ | −0.402 | +731 | +722 | +742 | +723 | +725 | 4.89×10¹⁴ |
| 600 | 10¹⁸ | −0.340 | +627 | +618 | +638 | +619 | +621 | 1.63×10¹⁵ |
| 600 | 3×10¹⁸ | −0.283 | +532 | +523 | +543 | +524 | +527 | 4.88×10¹⁵ |
| 600 | 10¹⁹ | −0.221 | +428 | +419 | +439 | +420 | +422 | 1.62×10¹⁶ |
| 600 | 3×10¹⁹ | −0.163 | +333 | +323 | +345 | +324 | +327 | 4.79×10¹⁶ |
| 600 | 10²⁰ | −0.097 | +225 | +215 | +242 | +216 | +218 | 1.52×10¹⁷ |
| 600 | 3×10²⁰ | −0.030 | +119 | +104 | +153 | +106 | +108 | 3.83×10¹⁷ |
| 600 | 10²¹ | +0.099 | −24 | −100 | +274 | −88 | −81 | 3.98×10¹⁷ |
| 900 | 10¹⁷ | −0.703 | +856 | +819 | +1008 | +824 | +827 | 1.12×10¹⁴ |
| 900 | 3×10¹⁷ | −0.618 | +762 | +724 | +913 | +729 | +732 | 3.35×10¹⁴ |
| 900 | 10¹⁸ | −0.525 | +658 | +620 | +809 | +625 | +628 | 1.12×10¹⁵ |
| 900 | 3×10¹⁸ | −0.439 | +563 | +525 | +715 | +530 | +533 | 3.35×10¹⁵ |
| 900 | 10¹⁹ | −0.346 | +459 | +421 | +612 | +426 | +429 | 1.11×10¹⁶ |
| 900 | 3×10¹⁹ | −0.259 | +364 | +325 | +520 | +330 | +333 | 3.28×10¹⁶ |
| 900 | 10²⁰ | −0.161 | +260 | +217 | +426 | +223 | +226 | 1.04×10¹⁷ |
| 900 | 3×10²⁰ | −0.061 | +164 | +107 | +361 | +116 | +120 | 2.63×10¹⁷ |
| 900 | 10²¹ | +0.117 | +138 | −80 | +323 | −15 | −4 | 3.41×10¹⁷ |

With four different tenths of the k-points left out of the fit, the mean S at 300 K and 10¹⁹ holes per cm³ is +418.2, +418.0, +418.3 and +418.0.

With electrons, which are too heavy for band transport, so that these are formal values, BoltzTraP2's sums give the following, with S in μV/K:

| T (K) | Net doping per cm³ | Fermi level into the band (eV) | S xx | S yy | S zz | Mean S | Mean S in the second model | σ/τ (S/(m s)) |
| --- | --- | --- | --- | --- | --- | --- | --- | --- |
| 300 | 10¹⁷ | −0.228 | −812 | −806 | −814 | −811 | −809 | 3.75×10¹³ |
| 300 | 3×10¹⁷ | −0.199 | −717 | −711 | −720 | −716 | −714 | 1.12×10¹⁴ |
| 300 | 10¹⁸ | −0.168 | −614 | −608 | −616 | −612 | −610 | 3.75×10¹⁴ |
| 300 | 3×10¹⁸ | −0.140 | −519 | −513 | −521 | −517 | −516 | 1.12×10¹⁵ |
| 300 | 10¹⁹ | −0.108 | −415 | −409 | −417 | −413 | −412 | 3.72×10¹⁵ |
| 300 | 3×10¹⁹ | −0.080 | −319 | −313 | −321 | −317 | −316 | 1.10×10¹⁶ |
| 300 | 10²⁰ | −0.047 | −210 | −204 | −212 | −209 | −209 | 3.42×10¹⁶ |
| 300 | 3×10²⁰ | −0.013 | −100 | −94 | −102 | −99 | −103 | 8.39×10¹⁶ |
| 300 | 10²¹ | +0.050 | +105 | +111 | +103 | +106 | +71 | 8.04×10¹⁶ |
| 600 | 10¹⁷ | −0.472 | −823 | −821 | −824 | −821 | −839 | 1.86×10¹³ |
| 600 | 3×10¹⁷ | −0.415 | −728 | −726 | −730 | −727 | −744 | 5.59×10¹³ |
| 600 | 10¹⁸ | −0.353 | −624 | −622 | −626 | −623 | −640 | 1.86×10¹⁴ |
| 600 | 3×10¹⁸ | −0.296 | −529 | −527 | −531 | −528 | −546 | 5.58×10¹⁴ |
| 600 | 10¹⁹ | −0.234 | −425 | −423 | −427 | −424 | −442 | 1.85×10¹⁵ |
| 600 | 3×10¹⁹ | −0.176 | −329 | −328 | −331 | −328 | −347 | 5.46×10¹⁵ |
| 600 | 10²⁰ | −0.111 | −222 | −220 | −224 | −221 | −241 | 1.72×10¹⁶ |
| 600 | 3×10²⁰ | −0.044 | −116 | −115 | −118 | −114 | −143 | 4.28×10¹⁶ |
| 600 | 10²¹ | +0.080 | −15 | −37 | −22 | −14 | −121 | 5.10×10¹⁶ |
| 900 | 10¹⁷ | −0.718 | −873 | −897 | −881 | −874 | −943 | 1.38×10¹³ |
| 900 | 3×10¹⁷ | −0.633 | −778 | −802 | −786 | −779 | −848 | 4.15×10¹³ |
| 900 | 10¹⁸ | −0.539 | −675 | −698 | −682 | −676 | −745 | 1.38×10¹⁴ |
| 900 | 3×10¹⁸ | −0.454 | −580 | −604 | −587 | −581 | −650 | 4.15×10¹⁴ |
| 900 | 10¹⁹ | −0.360 | −476 | −500 | −484 | −477 | −547 | 1.38×10¹⁵ |
| 900 | 3×10¹⁹ | −0.274 | −382 | −407 | −390 | −383 | −454 | 4.08×10¹⁵ |
| 900 | 10²⁰ | −0.176 | −279 | −307 | −288 | −281 | −355 | 1.30×10¹⁶ |
| 900 | 3×10²⁰ | −0.077 | −192 | −227 | −202 | −194 | −280 | 3.45×10¹⁶ |
| 900 | 10²¹ | +0.097 | −205 | −268 | −217 | −214 | −280 | 9.30×10¹⁶ |

With four different tenths of the k-points left out of the fit, the mean S at 300 K and 10¹⁹ electrons per cm³ is −413.3, −413.2, −413.0 and −412.5.

### Limits

The error bar on a Seebeck coefficient from the bands alone is its largest change when a tenth of the k-points is left out of the fit. That covers the sampling alone, and not the functional or the model. Spin–orbit coupling is left out of S9, though heavy elements make up much of a band edge in the run that relaxed the cell, so that side's mass is uncertain. No power factor is given for holes. The holes' conductivity mass is over 3 electron masses, so they would go only about an atomic spacing between collisions, and band transport doesn't describe them. No power factor is given for electrons. The electrons' conductivity mass is over 3 electron masses, so they would go only about an atomic spacing between collisions, and band transport doesn't describe them. The holes are so heavy that they may hop, and the Seebeck coefficient of a band then doesn't apply. The electrons are so heavy that they may hop, and the Seebeck coefficient of a band then doesn't apply. The bands are taken as rigid, and as they are at 0 K. Whether the crystal can be doped so far, or survives these temperatures, isn't decided here.
